# The vibrations of CaAlSClO

The nominal charges in CaAlSClO are Ca +2, Al +3, S -2, Cl -1 and O -2. These are the harmonic vibrations of its low states, in a learned interatomic potential.

## S1, at 0.0 meV/atom

Harmonic phonons, in a supercell of 60 atoms: the mean frequency is 9.01 THz and the highest 27.28 THz.
At Γ, in THz: 0.00 0.00 0.00 1.65 1.73 1.80 1.95 2.09 2.20 2.45 2.73 3.42 3.52 3.81 3.83 4.07 4.22 4.47 4.60 4.69 4.71 5.08 5.28 5.96 6.06 6.20 6.41 6.54 6.94 7.09 7.18 7.22 7.37 7.38 7.58 7.77 7.99 8.79 9.27 9.41 9.86 9.97 10.97 11.61 11.86 11.91 12.04 13.51 13.71 15.45 16.04 17.07 18.72 19.64 20.40 20.41 23.22 25.97 26.08 27.19
This small supercell only interpolates most wave vectors, so imaginary modes in it are weak evidence of instability. They came out at q = (0, 0.5, 0), 1.82i THz; q = (0, 0.5, 0.5), 1.72i THz; q = (0, 0.333, 0), 1.52i THz; q = (0, 0.333, -0.333), 1.49i THz.
The zero-point energy is 55.9 meV/atom. The vibrational free energy is 16.1 meV/atom at 300 K and -233.1 at 900 K, with entropies of 3.08 and 6.09 k per atom.

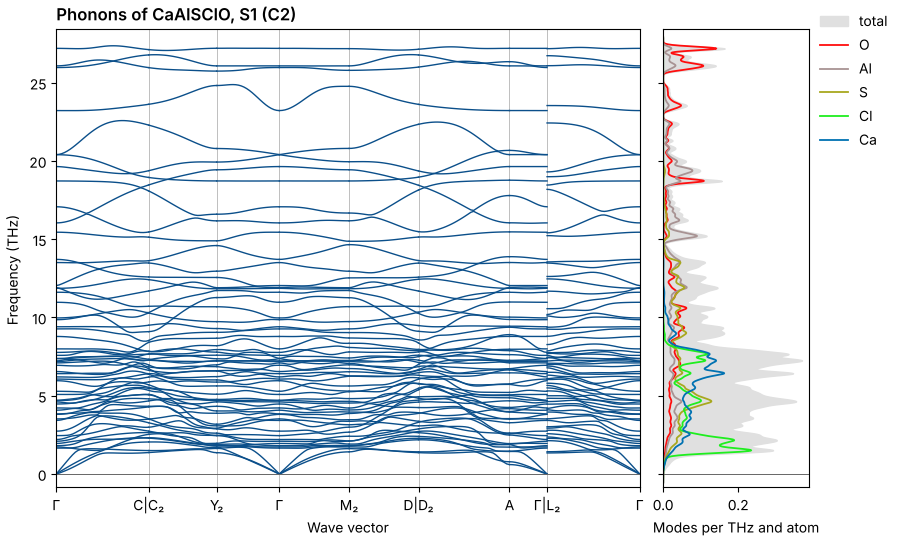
The phonon dispersion of S1, the lowest state, and its density of states by element, from finite displacements in a supercell of 640 atoms in the learned potential, with no splitting of longitudinal and transverse optical modes at Γ. No branch is imaginary. The search's smaller supercell had given 1.82i THz at q = (0, 0.5, 0), which this one doesn't bear out. The top tenth of the frequency range, which ends near 27.4 THz, is 79% O and 20% Al by kinetic energy, and the lowest 15% of the modes are 56% Cl and 19% Ca.

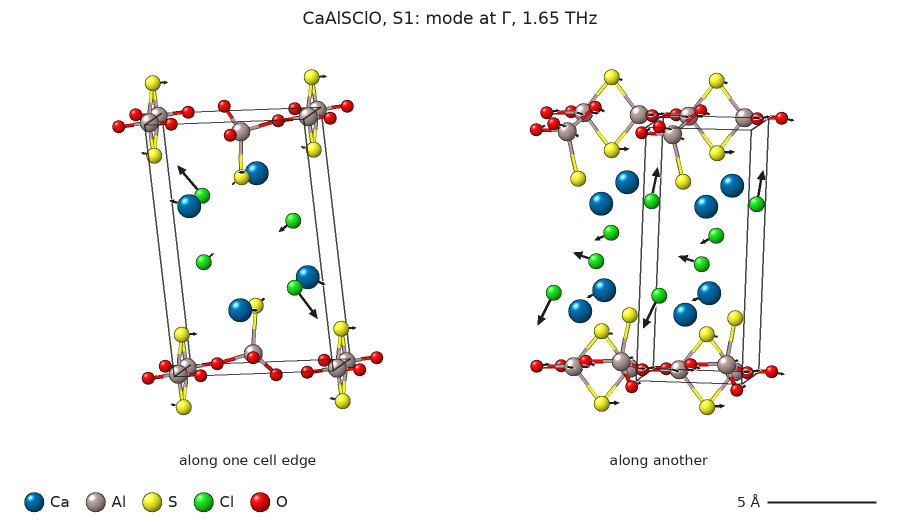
The lowest optical mode at Γ, in S1: 1.65 THz (55 cm⁻¹). By kinetic energy it is 76% Cl. The arrows give the atoms' displacements, much enlarged and seen along two edges of the cell. Those under 15% of the largest are left out.

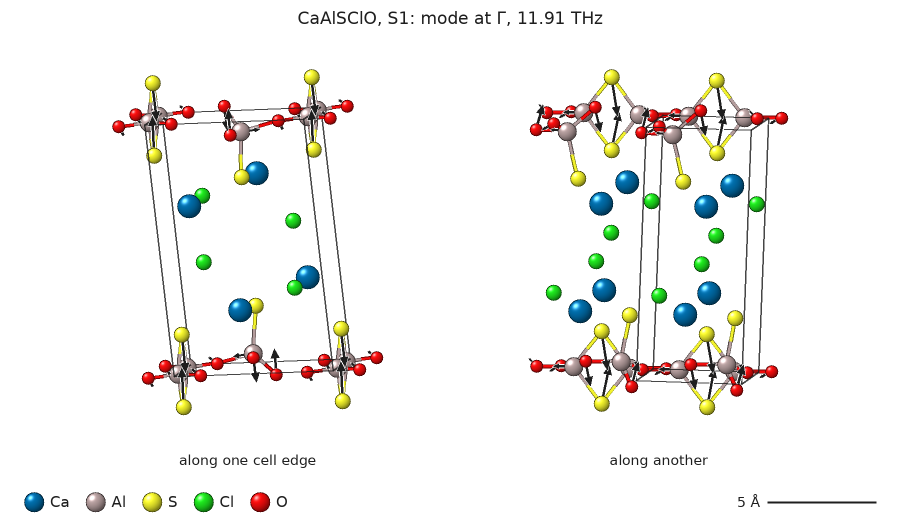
The mode at Γ in which S carries most of the motion, in S1: 11.91 THz (397 cm⁻¹). By kinetic energy it is 69% S, 15% O and 12% Al. The arrows give the atoms' displacements, much enlarged and seen along two edges of the cell. Those under 15% of the largest are left out.

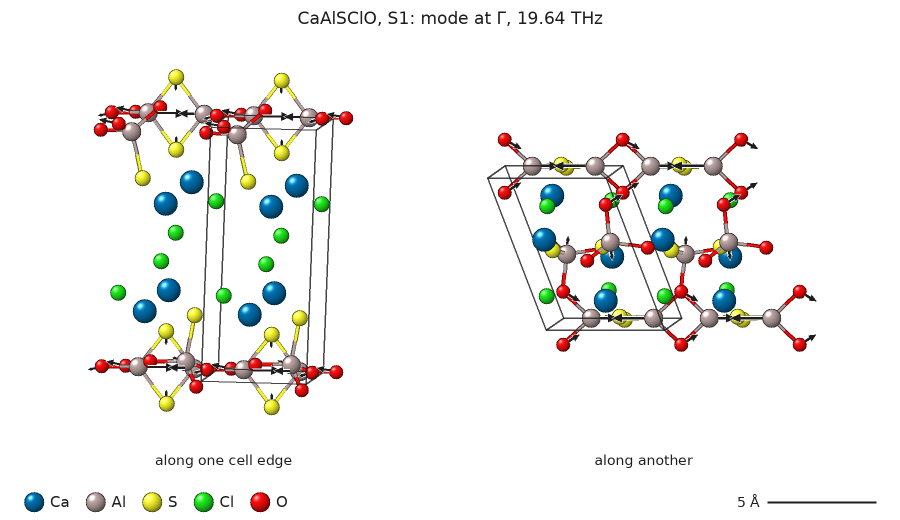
The mode at Γ in which Al carries most of the motion, in S1: 19.64 THz (655 cm⁻¹). By kinetic energy it is 82% Al and 12% O. The arrows give the atoms' displacements, much enlarged and seen along two edges of the cell. Those under 15% of the largest are left out.

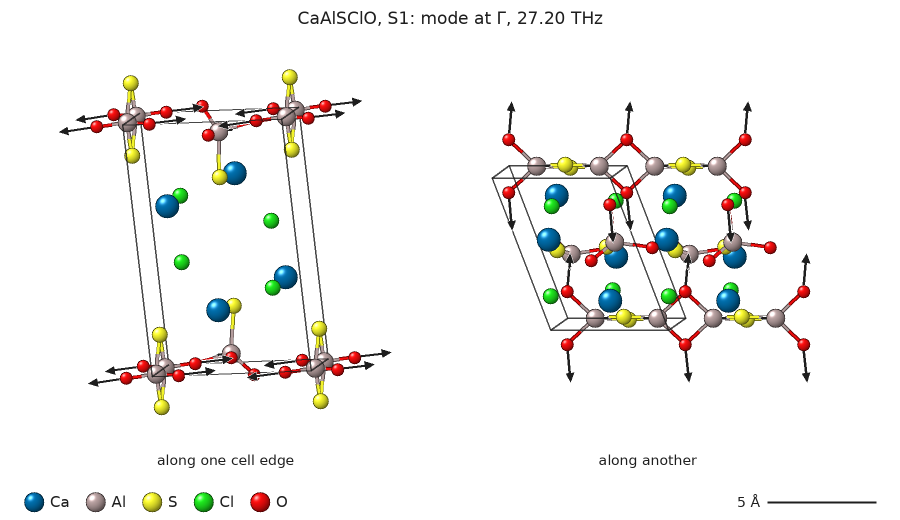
The highest mode at Γ, in S1: 27.20 THz (907 cm⁻¹). By kinetic energy it is 88% O and 12% Al. The arrows give the atoms' displacements, much enlarged and seen along two edges of the cell. Those under 15% of the largest are left out.

## S2, at 0.0 meV/atom

Harmonic phonons, in a supercell of 120 atoms: the mean frequency is 9.10 THz and the highest 24.28 THz.
At the few wave vectors tested for instability, no mode lies below 0.3i THz.
The zero-point energy is 56.4 meV/atom. The vibrational free energy is 19.0 meV/atom at 300 K and -224.0 at 900 K, with entropies of 2.97 and 5.97 k per atom.

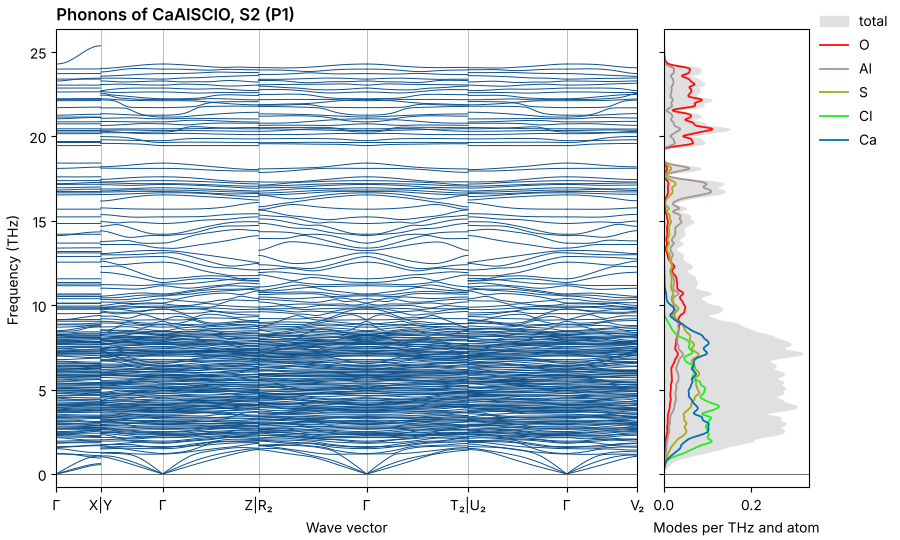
The phonon dispersion of S2, at 0.0 meV/atom, and its density of states by element, from finite displacements in a supercell of 960 atoms in the learned potential, with no splitting of longitudinal and transverse optical modes at Γ. No branch is imaginary. The top tenth of the frequency range, which ends near 25.2 THz, is 73% O and 26% Al by kinetic energy, and the lowest 15% of the modes are 43% Cl, 32% Ca and 17% S.

## S3, at +2.5 meV/atom

Harmonic phonons, in a supercell of 120 atoms: the mean frequency is 9.08 THz and the highest 24.06 THz.
At the few wave vectors tested for instability, no mode lies below 0.3i THz.
The zero-point energy is 56.3 meV/atom. The vibrational free energy is 18.7 meV/atom at 300 K and -224.9 at 900 K, with entropies of 2.98 and 5.99 k per atom.

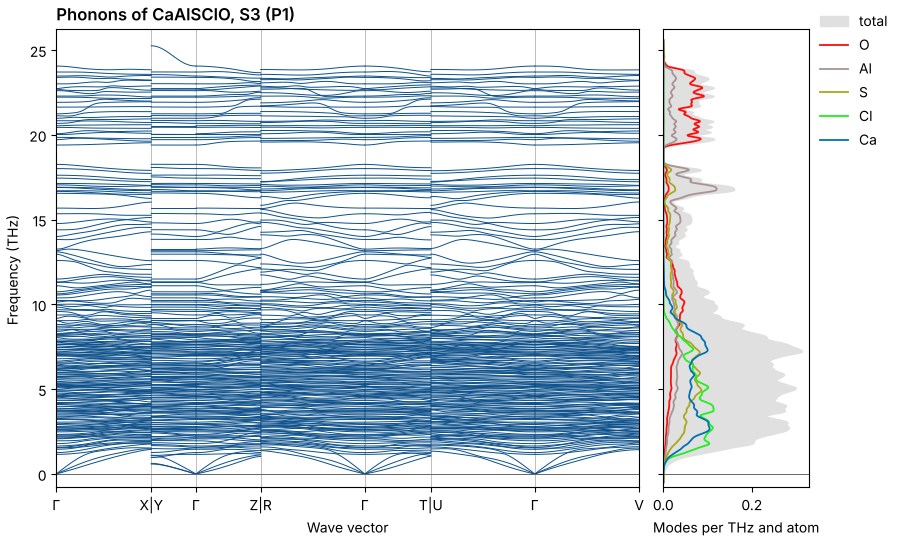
The phonon dispersion of S3, at +2.5 meV/atom, and its density of states by element, from finite displacements in a supercell of 960 atoms in the learned potential, with no splitting of longitudinal and transverse optical modes at Γ. No branch is imaginary. The top tenth of the frequency range, which ends near 25.1 THz, is 73% O and 26% Al by kinetic energy, and the lowest 15% of the modes are 43% Cl, 33% Ca and 16% S.
